# Thermal conductivity of the lattice: Lu3B8Sb5O24, polymorph S11

The DFT runs are in VASP (r²SCAN+rVV10).

The nominal charges in Lu3B8Sb5O24 are Lu +3, B +3, Sb +3 and O -2.

The phonons here are calculated in the learned interatomic potential that was used for the structure search.

Phonons carry heat in two ways. Each mode travels as a particle until it is scattered, which gives κ = Σ c·v·v·τ/V from its heat capacity c, group velocity v and lifetime τ. Where branches lie closer together than their widths, heat also passes between them like a wave. That second part, the coherence, comes from the terms of the Green–Kubo formula that join two different branches at one wave vector, each weighted by a Lorentzian of their difference in frequency with the sum of their widths. It is negligible in simple crystals, but its share grows with temperature, and it can dominate in large or soft cells. Both need the modes' widths, and so the cubic part of the energy.

## Polymorph S11

The structure (40 atoms in the primitive cell) is at rest in the potential, and its harmonic constants come from a supercell of 3200 atoms.

### How anharmonic it is

Six supercells were drawn at each temperature from the harmonic phonons' own distribution of displacements, with zero-point motion and without modes under 0.3 THz. The measure is the rms of the force that the harmonic constants miss, over the rms of the whole force. The test's supercell is smaller than the phonons', and has harmonic constants of its own. Perturbation theory is taken here to be rough where that passes 0.4.

| T (K) | All atoms | B | O | Sb | Lu |
| --- | --- | --- | --- | --- | --- |
| 100 | 0.203 | 0.198 | 0.210 | 0.186 | 0.196 |
| 300 | 0.235 | 0.216 | 0.242 | 0.265 | 0.300 |
| 600 | 0.309 | 0.251 | 0.328 | 0.358 | 0.381 |

### Third-order force constants

Each atom of the primitive cell was moved by ±0.03 Å along each axis, together with each atom within 5.11 Å of it, in a supercell of 160 atoms. That took 69,552 supercells. From the force F on a third atom, Φ = −[F(+,+) − F(+,−) − F(−,+) + F(−,−)]/(4h²), where h is the step. The constants were kept for the 45,268 ordered sets of three atoms, the first in the primitive cell, that all lie within that range of one another. They should not depend on the order of the three, and averaging over the orders changed them by 0.41%. They should also sum to zero over any one atom, since moving the whole crystal costs nothing. The cut-off breaks that rule slightly, and restoring it changed them by 0.71%.

### Widths

A mode decays into two others, or merges with one, at a rate given by the golden rule, and its width is that rate over 2π. The sum runs over a mesh of 125 wave vectors, of which 63 are distinct, with tetrahedra for the conservation of energy. Natural isotopes add a width that doesn't depend on temperature. Widths here are full widths in THz, and a lifetime is τ = 1/(2π × width). These are the optical modes at Γ. The rule fails for a mode that is wider than its frequency, and overstates the isotopes' width in a flat branch. No separate long-range electric term is added to the phonons, so the splitting of longitudinal from transverse optical modes is missing at Γ and rough near it.

| Mode | THz | Width at 100 K | 300 K | 600 K | From isotopes | Lifetime at 300 K (ps) |
| --- | --- | --- | --- | --- | --- | --- |
| 4 | 1.43 | 0.0190 | 0.0724 | 0.1497 | 0.0000 | 2.20 |
| 5 | 1.84 | 0.0179 | 0.0730 | 0.1524 | 0.0000 | 2.18 |
| 6 | 2.15 | 0.0135 | 0.0579 | 0.1215 | 0.0001 | 2.74 |
| 7 | 2.36 | 0.0217 | 0.0829 | 0.1714 | 0.0001 | 1.92 |
| 8 | 2.47 | 0.0146 | 0.0555 | 0.1145 | 0.0002 | 2.86 |
| 9 | 2.60 | 0.0160 | 0.0632 | 0.1311 | 0.0001 | 2.51 |
| 10 | 2.68 | 0.0170 | 0.0669 | 0.1391 | 0.0000 | 2.38 |
| 11 | 2.90 | 0.0176 | 0.0665 | 0.1385 | 0.0002 | 2.38 |
| 12 | 3.07 | 0.0197 | 0.0731 | 0.1509 | 0.0001 | 2.17 |
| 13 | 3.23 | 0.0190 | 0.0745 | 0.1551 | 0.0001 | 2.13 |
| 14 | 3.29 | 0.0283 | 0.1040 | 0.2141 | 0.0003 | 1.53 |
| 15 | 3.40 | 0.0188 | 0.0700 | 0.1445 | 0.0002 | 2.27 |
| 16 | 3.50 | 0.0229 | 0.0869 | 0.1799 | 0.0001 | 1.83 |
| 17 | 3.61 | 0.0221 | 0.0808 | 0.1666 | 0.0001 | 1.97 |
| 18 | 3.85 | 0.0212 | 0.0800 | 0.1664 | 0.0001 | 1.99 |
| 19 | 3.94 | 0.0327 | 0.1195 | 0.2468 | 0.0003 | 1.33 |
| 20 | 4.01 | 0.0377 | 0.1374 | 0.2832 | 0.0001 | 1.16 |
| 21 | 4.14 | 0.0270 | 0.0976 | 0.2012 | 0.0002 | 1.63 |
| 22 | 4.40 | 0.0347 | 0.1229 | 0.2540 | 0.0006 | 1.29 |
| 23 | 4.60 | 0.0291 | 0.1070 | 0.2215 | 0.0002 | 1.49 |
| 24 | 4.67 | 0.0422 | 0.1424 | 0.2913 | 0.0007 | 1.11 |
| 25 | 4.85 | 0.0308 | 0.1101 | 0.2273 | 0.0004 | 1.44 |
| 26 | 4.94 | 0.0296 | 0.1039 | 0.2142 | 0.0002 | 1.53 |
| 27 | 5.04 | 0.0325 | 0.1180 | 0.2455 | 0.0005 | 1.34 |
| 28 | 5.20 | 0.0413 | 0.1498 | 0.3096 | 0.0003 | 1.06 |
| 29 | 5.39 | 0.0542 | 0.1880 | 0.3860 | 0.0002 | 0.846 |
| 30 | 5.46 | 0.0506 | 0.1906 | 0.3966 | 0.0008 | 0.831 |
| 31 | 5.55 | 0.0330 | 0.1172 | 0.2419 | 0.0011 | 1.35 |
| 32 | 5.67 | 0.0386 | 0.1320 | 0.2717 | 0.0011 | 1.20 |
| 33 | 5.83 | 0.0371 | 0.1283 | 0.2645 | 0.0008 | 1.23 |
| 34 | 6.00 | 0.0563 | 0.1833 | 0.3737 | 0.0007 | 0.865 |
| 35 | 6.08 | 0.0628 | 0.2199 | 0.4561 | 0.0007 | 0.722 |
| 36 | 6.28 | 0.0678 | 0.2253 | 0.4636 | 0.0004 | 0.705 |
| 37 | 6.34 | 0.0481 | 0.1640 | 0.3394 | 0.0004 | 0.968 |
| 38 | 6.48 | 0.0630 | 0.2057 | 0.4221 | 0.0009 | 0.771 |
| 39 | 6.52 | 0.0489 | 0.1757 | 0.3682 | 0.0008 | 0.902 |
| 40 | 6.74 | 0.0850 | 0.2701 | 0.5533 | 0.0004 | 0.588 |
| 41 | 6.86 | 0.0539 | 0.1727 | 0.3559 | 0.0001 | 0.921 |
| 42 | 7.00 | 0.0738 | 0.2359 | 0.4857 | 0.0005 | 0.673 |
| 43 | 7.13 | 0.0564 | 0.1876 | 0.3893 | 0.0004 | 0.846 |
| 44 | 7.37 | 0.0908 | 0.2892 | 0.5963 | 0.0007 | 0.549 |
| 45 | 7.45 | 0.0755 | 0.2426 | 0.4997 | 0.0015 | 0.652 |
| 46 | 7.55 | 0.0632 | 0.2156 | 0.4529 | 0.0004 | 0.737 |
| 47 | 7.85 | 0.0643 | 0.2078 | 0.4348 | 0.0012 | 0.762 |
| 48 | 7.94 | 0.0981 | 0.3187 | 0.6615 | 0.0005 | 0.499 |
| 49 | 7.95 | 0.0694 | 0.2272 | 0.4792 | 0.0005 | 0.699 |
| 50 | 8.11 | 0.0762 | 0.2294 | 0.4702 | 0.0024 | 0.687 |
| 51 | 8.37 | 0.0718 | 0.2239 | 0.4613 | 0.0000 | 0.711 |
| 52 | 8.54 | 0.0650 | 0.2122 | 0.4410 | 0.0007 | 0.748 |
| 53 | 8.80 | 0.0793 | 0.2581 | 0.5375 | 0.0017 | 0.613 |
| 54 | 8.91 | 0.0903 | 0.2826 | 0.5824 | 0.0006 | 0.562 |
| 55 | 9.26 | 0.1244 | 0.3808 | 0.7835 | 0.0015 | 0.416 |
| 56 | 9.43 | 0.0909 | 0.2784 | 0.5731 | 0.0005 | 0.571 |
| 57 | 9.60 | 0.1174 | 0.3392 | 0.6904 | 0.0031 | 0.465 |
| 58 | 10.17 | 0.1664 | 0.4811 | 0.9934 | 0.0014 | 0.330 |
| 59 | 10.38 | 0.1211 | 0.3463 | 0.7075 | 0.0014 | 0.458 |
| 60 | 10.49 | 0.1724 | 0.4612 | 0.9290 | 0.0004 | 0.345 |
| 61 | 10.64 | 0.1293 | 0.3663 | 0.7465 | 0.0050 | 0.429 |
| 62 | 11.04 | 0.1158 | 0.3472 | 0.7298 | 0.0036 | 0.454 |
| 63 | 11.17 | 0.1320 | 0.3683 | 0.7507 | 0.0001 | 0.432 |
| 64 | 11.44 | 0.1826 | 0.4635 | 0.9255 | 0.0044 | 0.340 |
| 65 | 12.17 | 0.1633 | 0.3973 | 0.7873 | 0.0000 | 0.401 |
| 66 | 12.55 | 0.1395 | 0.3325 | 0.6594 | 0.0035 | 0.474 |
| 67 | 12.62 | 0.1249 | 0.3338 | 0.6861 | 0.0024 | 0.473 |
| 68 | 13.31 | 0.1156 | 0.2791 | 0.5674 | 0.0101 | 0.550 |
| 69 | 13.92 | 0.1200 | 0.3161 | 0.6697 | 0.0043 | 0.497 |
| 70 | 13.96 | 0.1392 | 0.3705 | 0.8037 | 0.0042 | 0.425 |
| 71 | 14.33 | 0.1327 | 0.3693 | 0.8206 | 0.0031 | 0.427 |
| 72 | 15.59 | 0.1184 | 0.2888 | 0.5916 | 0.0161 | 0.522 |
| 73 | 16.58 | 0.1356 | 0.2792 | 0.5402 | 0.0456 | 0.490 |
| 74 | 17.12 | 0.1069 | 0.2008 | 0.3792 | 0.0245 | 0.706 |
| 75 | 17.19 | 0.1025 | 0.2062 | 0.3959 | 0.0567 | 0.605 |
| 76 | 17.36 | 0.1243 | 0.2374 | 0.4496 | 0.0834 | 0.496 |
| 77 | 17.80 | 0.1061 | 0.2023 | 0.3874 | 0.0763 | 0.571 |
| 78 | 17.90 | 0.1086 | 0.2056 | 0.3887 | 0.1011 | 0.519 |
| 79 | 17.95 | 0.1107 | 0.2069 | 0.3902 | 0.0145 | 0.719 |
| 80 | 18.18 | 0.1047 | 0.1870 | 0.3467 | 0.0142 | 0.791 |
| 81 | 19.83 | 0.1338 | 0.2625 | 0.5129 | 0.0489 | 0.511 |
| 82 | 20.08 | 0.1444 | 0.2741 | 0.5249 | 0.0700 | 0.462 |
| 83 | 20.24 | 0.1034 | 0.1978 | 0.3846 | 0.8763 | 0.148 |
| 84 | 20.34 | 0.2099 | 0.3676 | 0.6831 | 0.0636 | 0.369 |
| 85 | 20.50 | 0.0963 | 0.1866 | 0.3663 | 0.1090 | 0.538 |
| 86 | 20.52 | 0.1327 | 0.2586 | 0.5214 | 0.0502 | 0.515 |
| 87 | 20.83 | 0.0626 | 0.1186 | 0.2298 | 0.7027 | 0.194 |
| 88 | 21.04 | 0.1281 | 0.2644 | 0.5426 | 0.4366 | 0.227 |
| 89 | 21.26 | 0.0304 | 0.0575 | 0.1170 | 0.2105 | 0.594 |
| 90 | 21.52 | 0.0495 | 0.0873 | 0.1642 | 1.2163 | 0.122 |
| 91 | 21.61 | 0.1197 | 0.2000 | 0.3708 | 0.5077 | 0.225 |
| 92 | 21.84 | 0.1388 | 0.2322 | 0.4281 | 0.0000 | 0.685 |
| 93 | 21.93 | 0.1273 | 0.2179 | 0.3992 | 0.3721 | 0.270 |
| 94 | 22.22 | 0.1270 | 0.2257 | 0.4346 | 1.1204 | 0.118 |
| 95 | 22.26 | 0.0760 | 0.1476 | 0.2921 | 1.0733 | 0.130 |
| 96 | 22.43 | 0.0783 | 0.1387 | 0.2668 | 0.1956 | 0.476 |
| 97 | 27.89 | 0.2762 | 0.3921 | 0.6762 | 0.0000 | 0.406 |
| 98 | 28.07 | 0.1693 | 0.2473 | 0.4312 | 0.1584 | 0.392 |
| 99 | 28.15 | 0.0947 | 0.1556 | 0.2919 | 0.0354 | 0.833 |
| 100 | 28.32 | 0.1055 | 0.1585 | 0.2818 | 0.3915 | 0.289 |
| 101 | 28.37 | 0.2087 | 0.3019 | 0.5240 | 0.0000 | 0.527 |
| 102 | 28.48 | 0.1298 | 0.1964 | 0.3525 | 0.0574 | 0.627 |
| 103 | 29.02 | 0.8598 | 1.0874 | 1.7561 | the rule fails | none |
| 104 | 29.53 | 0.0771 | 0.1348 | 0.2616 | 0.4665 | 0.265 |
| 105 | 33.78 | 0.2525 | 0.4022 | 0.7134 | 0.0000 | 0.396 |
| 106 | 34.86 | 0.1932 | 0.3605 | 0.6681 | 0.3047 | 0.239 |
| 107 | 34.93 | 0.1516 | 0.3145 | 0.6075 | 0.4693 | 0.203 |
| 108 | 35.28 | 0.1370 | 0.2777 | 0.5337 | 0.5146 | 0.201 |
| 109 | 35.92 | 0.1707 | 0.2976 | 0.5370 | 0.1930 | 0.324 |
| 110 | 36.20 | 0.1885 | 0.3176 | 0.5736 | 0.1615 | 0.332 |
| 111 | 36.95 | 0.1988 | 0.3971 | 0.7423 | 1.0105 | 0.113 |
| 112 | 37.68 | 0.2295 | 0.4237 | 0.7706 | 1.6078 | 0.0783 |
| 113 | 39.83 | 0.1235 | 0.2232 | 0.3945 | 0.0000 | 0.713 |
| 114 | 40.19 | 0.1909 | 0.3240 | 0.5608 | the rule fails | none |
| 115 | 40.56 | 0.1726 | 0.3255 | 0.5846 | 1.3716 | 0.0938 |
| 116 | 41.24 | 0.1702 | 0.2803 | 0.4801 | 1.9251 | 0.0722 |
| 117 | 41.59 | 0.2188 | 0.3305 | 0.5449 | 0.1520 | 0.330 |
| 118 | 42.12 | 0.1860 | 0.2760 | 0.4502 | 1.5330 | 0.0880 |
| 119 | 42.51 | 0.2252 | 0.3633 | 0.6122 | 1.1075 | 0.108 |
| 120 | 43.59 | 0.1718 | 0.2614 | 0.4295 | the rule fails | none |

Over the whole mesh at 300 K, with the branches numbered by frequency and the means weighted by heat capacity:

| Branch | Mean THz | Heat capacity (kJ/(m³ K)) | Mean speed (km/s) | Mean width (THz) | Particle conductivity (mW/(m K)) |
| --- | --- | --- | --- | --- | --- |
| 1 | 1.09 | 28.6 | 1.417 | 0.0420 | 188.4 |
| 2 | 1.35 | 28.6 | 1.375 | 0.0383 | 224.5 |
| 3 | 1.56 | 28.5 | 1.070 | 0.0459 | 104.6 |
| 4 | 1.79 | 28.7 | 0.846 | 0.0509 | 32.0 |
| 5 | 1.98 | 28.7 | 0.724 | 0.0552 | 21.6 |
| 6 | 2.14 | 28.6 | 0.675 | 0.0522 | 18.8 |
| 7 | 2.32 | 28.6 | 0.667 | 0.0574 | 14.9 |
| 8 | 2.47 | 28.5 | 0.569 | 0.0601 | 11.0 |
| 9 | 2.62 | 28.5 | 0.544 | 0.0608 | 9.4 |
| 10 | 2.77 | 28.5 | 0.508 | 0.0657 | 7.2 |
| 11 | 2.91 | 28.4 | 0.516 | 0.0665 | 8.0 |
| 12 | 3.02 | 28.4 | 0.432 | 0.0720 | 4.7 |
| 13 | 3.15 | 28.3 | 0.451 | 0.0808 | 4.7 |
| 14 | 3.26 | 28.3 | 0.478 | 0.0802 | 5.1 |
| 15 | 3.40 | 28.2 | 0.419 | 0.0828 | 4.0 |
| 16 | 3.53 | 28.2 | 0.438 | 0.0883 | 4.0 |
| 17 | 3.67 | 28.1 | 0.423 | 0.0906 | 3.6 |
| 18 | 3.82 | 28.0 | 0.412 | 0.0967 | 3.5 |
| 19 | 3.95 | 28.0 | 0.351 | 0.1020 | 2.1 |
| 20 | 4.10 | 27.9 | 0.437 | 0.1072 | 3.1 |
| 21 | 4.26 | 27.8 | 0.392 | 0.1072 | 2.6 |
| 22 | 4.39 | 27.8 | 0.362 | 0.1097 | 2.1 |
| 23 | 4.53 | 27.7 | 0.357 | 0.1106 | 2.0 |
| 24 | 4.66 | 27.6 | 0.388 | 0.1138 | 2.3 |
| 25 | 4.78 | 27.6 | 0.354 | 0.1237 | 1.9 |
| 26 | 4.89 | 27.5 | 0.372 | 0.1257 | 1.9 |
| 27 | 5.03 | 27.4 | 0.348 | 0.1300 | 1.6 |
| 28 | 5.14 | 27.3 | 0.300 | 0.1290 | 1.2 |
| 29 | 5.28 | 27.3 | 0.384 | 0.1434 | 1.8 |
| 30 | 5.44 | 27.2 | 0.314 | 0.1444 | 1.1 |
| 31 | 5.57 | 27.1 | 0.308 | 0.1291 | 1.3 |
| 32 | 5.67 | 27.0 | 0.378 | 0.1479 | 1.6 |
| 33 | 5.84 | 26.9 | 0.391 | 0.1528 | 1.7 |
| 34 | 5.97 | 26.8 | 0.427 | 0.1660 | 1.8 |
| 35 | 6.10 | 26.7 | 0.399 | 0.1765 | 1.6 |
| 36 | 6.24 | 26.6 | 0.301 | 0.1792 | 0.9 |
| 37 | 6.37 | 26.5 | 0.354 | 0.1816 | 1.1 |
| 38 | 6.50 | 26.4 | 0.387 | 0.1942 | 1.3 |
| 39 | 6.62 | 26.4 | 0.400 | 0.1914 | 1.3 |
| 40 | 6.79 | 26.2 | 0.384 | 0.2351 | 1.1 |
| 41 | 6.92 | 26.1 | 0.355 | 0.2104 | 1.1 |
| 42 | 7.04 | 26.0 | 0.338 | 0.2271 | 0.8 |
| 43 | 7.18 | 25.9 | 0.353 | 0.2233 | 0.9 |
| 44 | 7.32 | 25.8 | 0.309 | 0.2396 | 0.6 |
| 45 | 7.46 | 25.7 | 0.345 | 0.2436 | 0.8 |
| 46 | 7.60 | 25.6 | 0.320 | 0.2182 | 0.8 |
| 47 | 7.83 | 25.4 | 0.486 | 0.2390 | 1.6 |
| 48 | 8.02 | 25.3 | 0.394 | 0.2389 | 1.1 |
| 49 | 8.13 | 25.2 | 0.441 | 0.2576 | 1.3 |
| 50 | 8.25 | 25.1 | 0.347 | 0.2464 | 0.8 |
| 51 | 8.49 | 24.9 | 0.497 | 0.2618 | 1.6 |
| 52 | 8.66 | 24.7 | 0.475 | 0.2557 | 1.6 |
| 53 | 8.84 | 24.5 | 0.501 | 0.2953 | 1.5 |
| 54 | 9.04 | 24.4 | 0.623 | 0.3159 | 1.8 |
| 55 | 9.31 | 24.1 | 0.451 | 0.3344 | 1.0 |
| 56 | 9.57 | 23.9 | 0.537 | 0.3388 | 1.4 |
| 57 | 9.82 | 23.6 | 0.588 | 0.3760 | 1.5 |
| 58 | 10.07 | 23.4 | 0.477 | 0.4183 | 0.8 |
| 59 | 10.35 | 23.1 | 0.645 | 0.3881 | 1.7 |
| 60 | 10.60 | 22.9 | 0.592 | 0.3790 | 1.4 |
| 61 | 10.87 | 22.6 | 0.579 | 0.3612 | 1.3 |
| 62 | 11.06 | 22.4 | 0.418 | 0.3459 | 0.8 |
| 63 | 11.39 | 22.1 | 0.532 | 0.3902 | 1.1 |
| 64 | 11.75 | 21.7 | 0.741 | 0.4174 | 1.9 |
| 65 | 12.42 | 21.0 | 0.685 | 0.3868 | 1.7 |
| 66 | 12.69 | 20.7 | 0.531 | 0.3616 | 1.0 |
| 67 | 13.01 | 20.4 | 0.653 | 0.3425 | 2.0 |
| 68 | 13.38 | 20.0 | 0.723 | 0.3291 | 2.0 |
| 69 | 13.75 | 19.6 | 0.610 | 0.3561 | 1.3 |
| 70 | 14.06 | 19.3 | 0.685 | 0.3649 | 1.6 |
| 71 | 14.45 | 18.9 | 0.800 | 0.4742 | 1.7 |
| 72 | 15.59 | 17.6 | 0.758 | 0.2448 | 2.7 |
| 73 | 16.61 | 16.6 | 0.246 | 0.3330 | 0.2 |
| 74 | 17.16 | 16.0 | 0.196 | 0.2380 | 0.2 |
| 75 | 17.23 | 15.9 | 0.140 | 0.2502 | 0.1 |
| 76 | 17.37 | 15.8 | 0.172 | 0.2702 | 0.1 |
| 77 | 17.79 | 15.3 | 0.158 | 0.2444 | 0.1 |
| 78 | 17.88 | 15.2 | 0.152 | 0.2570 | 0.1 |
| 79 | 17.98 | 15.1 | 0.191 | 0.2579 | 0.1 |
| 80 | 18.13 | 15.0 | 0.270 | 0.2403 | 0.3 |
| 81 | 19.84 | 13.3 | 0.259 | 0.3578 | 0.2 |
| 82 | 20.10 | 13.0 | 0.233 | 0.4087 | 0.1 |
| 83 | 20.25 | 12.9 | 0.192 | 0.8353 | 0.0 |
| 84 | 20.36 | 12.8 | 0.191 | 0.3954 | 0.1 |
| 85 | 20.51 | 12.6 | 0.279 | 0.3076 | 0.2 |
| 86 | 20.68 | 12.5 | 0.378 | 0.3139 | 0.4 |
| 87 | 20.85 | 12.3 | 0.203 | 0.4489 | 0.1 |
| 88 | 21.03 | 12.2 | 0.288 | 0.7940 | 0.1 |
| 89 | 21.33 | 11.9 | 0.288 | 1.5705 | 0.1 |
| 90 | 21.53 | 11.7 | 0.352 | 0.7975 | 0.1 |
| 91 | 21.68 | 11.5 | 0.275 | 1.1384 | 0.1 |
| 92 | 21.90 | 11.4 | 0.144 | 0.5765 | 0.0 |
| 93 | 22.05 | 11.2 | 0.280 | 0.4974 | 0.1 |
| 94 | 22.23 | 11.1 | 0.228 | 1.3708 | 0.1 |
| 95 | 22.37 | 10.9 | 0.327 | 0.6071 | 0.2 |
| 96 | 22.58 | 10.8 | 0.560 | 0.7208 | 0.9 |
| 97 | 27.93 | 6.8 | 0.086 | 0.5949 | 0.0 |
| 98 | 28.06 | 6.7 | 0.115 | 0.5211 | 0.0 |
| 99 | 28.16 | 6.6 | 0.074 | 0.6030 | 0.0 |
| 100 | 28.32 | 6.5 | 0.079 | 0.4038 | 0.0 |
| 101 | 28.39 | 6.5 | 0.081 | 0.5365 | 0.0 |
| 102 | 28.49 | 6.4 | 0.072 | 0.5683 | 0.0 |
| 103 | 29.01 | 6.1 | 0.069 | the rule fails | 0.0 |
| 104 | 29.53 | 5.8 | 0.096 | 0.4720 | 0.0 |
| 105 | 34.03 | 3.7 | 0.651 | 2.7222 | 0.0 |
| 106 | 35.01 | 3.4 | 0.486 | 1.8791 | 0.0 |
| 107 | 35.28 | 3.3 | 0.660 | 1.2440 | 0.1 |
| 108 | 35.59 | 3.2 | 0.860 | 0.9278 | 0.2 |
| 109 | 36.06 | 3.0 | 0.699 | 1.0683 | 0.1 |
| 110 | 36.57 | 2.9 | 0.958 | 0.8922 | 0.2 |
| 111 | 36.97 | 2.7 | 0.692 | 1.2661 | 0.1 |
| 112 | 37.73 | 2.5 | 0.817 | 1.5979 | 0.1 |
| 113 | 40.05 | 2.0 | 0.623 | 2.4532 | 0.0 |
| 114 | 40.34 | 1.9 | 0.439 | the rule fails | 0.0 |
| 115 | 40.71 | 1.8 | 0.812 | 1.5031 | 0.1 |
| 116 | 41.36 | 1.7 | 0.733 | 1.6345 | 0.1 |
| 117 | 41.82 | 1.6 | 0.823 | 1.4243 | 0.1 |
| 118 | 42.13 | 1.6 | 0.876 | 1.7560 | 0.1 |
| 119 | 42.54 | 1.5 | 1.105 | 1.2239 | 0.1 |
| 120 | 43.65 | 1.3 | 0.682 | the rule fails | 0.0 |

The heat capacity comes to 2.26 MJ/(m³ K), and the last column to 0.756 W/(m K). The mean mode moves at 0.47 km/s and has a width of 0.27 THz, against a mean spacing between branches of 44.10/120 = 0.37 THz. Weighted by the particle conductivity, the median speed is 2.01 km/s, the median lifetime 6.8 ps and the median mean free path 13 nm.

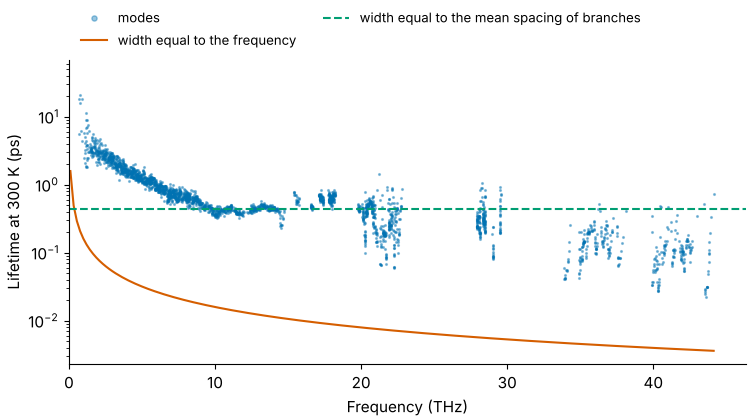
The lifetimes at 300 K of 2,500 modes of S11, picked at random from the mesh's distinct wave vectors. Modes below the dashed line overlap their neighbours, as do some above it where branches crowd. Below the solid line a mode would hardly oscillate, and none of those drawn lies there. The short lifetimes in flat branches from 29.0 THz up are probably artefacts of the rule for isotopes, which fails there.

### The conductivity

Conductivities are in W/(m K). x, y and z are the Cartesian axes in which the conventional cell's unit vectors are a = (1.000, 0.000, 0.000), b = (0.309, 0.951, 0.000), c = (0.301, 0.225, 0.927).

| T (K) | xx | yy | zz | yz | xz | xy | Mean as particles | Mean between branches | Mean in total | Width ÷ frequency, capped at 100%, mean by heat capacity |
| --- | --- | --- | --- | --- | --- | --- | --- | --- | --- | --- |
| 50 | 6.046 | 6.788 | 8.241 | 1.287 | −0.530 | −0.389 | 7.004 | 0.021 | 7.025 | 0.3% |
| 100 | 2.355 | 2.611 | 3.176 | 0.443 | −0.160 | −0.154 | 2.610 | 0.104 | 2.714 | 0.8% |
| 150 | 1.569 | 1.721 | 2.085 | 0.254 | −0.083 | −0.107 | 1.596 | 0.196 | 1.792 | 1.3% |
| 200 | 1.262 | 1.376 | 1.657 | 0.174 | −0.053 | −0.090 | 1.158 | 0.273 | 1.431 | 1.7% |
| 300 | 1.015 | 1.102 | 1.310 | 0.103 | −0.029 | −0.077 | 0.756 | 0.386 | 1.142 | 2.5% |
| 400 | 0.918 | 0.997 | 1.174 | 0.069 | −0.021 | −0.074 | 0.565 | 0.464 | 1.030 | 3.2% |
| 500 | 0.871 | 0.947 | 1.107 | 0.049 | −0.019 | −0.074 | 0.454 | 0.521 | 0.975 | 3.9% |
| 600 | 0.845 | 0.920 | 1.068 | 0.035 | −0.019 | −0.076 | 0.380 | 0.565 | 0.944 | 4.6% |
| 750 | 0.824 | 0.899 | 1.037 | 0.019 | −0.021 | −0.079 | 0.306 | 0.614 | 0.920 | 5.7% |
| 900 | 0.813 | 0.889 | 1.020 | 0.008 | −0.024 | −0.083 | 0.257 | 0.651 | 0.907 | 6.7% |

At 300 K the principal values are 0.967, 1.10 and 1.36, and the terms between branches give 34% of the mean. From 300 to 600 K the mean goes as T to the power −0.27, where particles with a classical heat capacity would give −1. The value at 50 K hangs on few modes, and is the least sure.

With the heat capacity C, the mean conductivity gives the diffusivity κ/C, which sets how fast a change of temperature spreads, and the effusivity √(κC), which sets how much heat a surface takes up.

| T (K) | κ (W/(m K)) | C (MJ/(m³ K)) | Diffusivity (mm²/s) | Effusivity (W √s/(m² K)) |
| --- | --- | --- | --- | --- |
| 100 | 2.71 | 1.04 | 2.61 | 1680 |
| 300 | 1.14 | 2.26 | 0.506 | 1610 |
| 600 | 0.944 | 2.95 | 0.320 | 1670 |

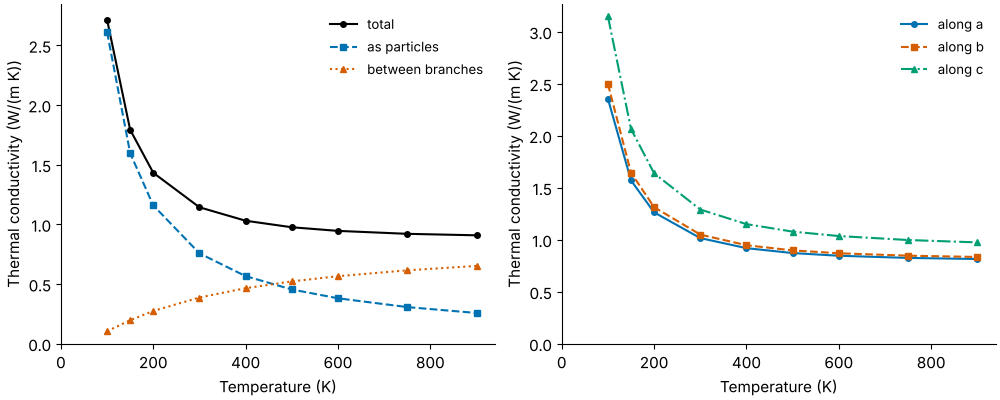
The lattice's thermal conductivity of S11, from the first run (on a mesh, with Lorentzian lines), as the mean over directions with its two parts (left), and in total along the conventional cell's axes (right).

### Which phonons carry it

| Frequency (THz) | Particle conductivity at 300 K (mW/(m K)) |
| --- | --- |
| 0.00 to 2.21 | 587.5 |
| 2.21 to 4.41 | 91.6 |
| 4.41 to 6.62 | 26.7 |
| 6.62 to 8.83 | 15.5 |
| 8.83 to 11.03 | 12.1 |
| 11.03 to 13.24 | 8.4 |
| 13.24 to 15.45 | 6.9 |
| 15.45 to 17.65 | 2.7 |
| 17.65 to 19.86 | 0.7 |
| 19.86 to 22.07 | 1.4 |
| 22.07 to 24.28 | 1.1 |
| 24.28 to 26.48 | 0.0 |
| 26.48 to 28.69 | 0.0 |
| 28.69 to 30.90 | 0.0 |
| 30.90 to 33.10 | 0.0 |
| 33.10 to 35.31 | 0.1 |
| 35.31 to 37.52 | 0.7 |
| 37.52 to 39.72 | 0.1 |
| 39.72 to 41.93 | 0.2 |
| 41.93 to 44.14 | 0.3 |

| Mean free path up to (nm) | Share of the particle conductivity |
| --- | --- |
| 0.12 | 0.2% |
| 0.24 | 1.5% |
| 0.48 | 6.4% |
| 0.96 | 12.5% |
| 1.9 | 19.0% |
| 3.9 | 28.9% |
| 7.7 | 39.6% |
| 15 | 52.4% |
| 31 | 70.0% |
| 62 | 94.8% |

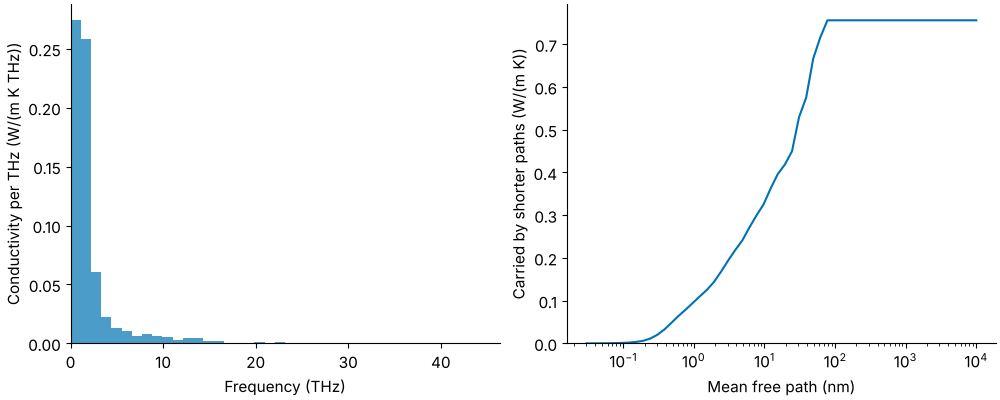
Which phonons of S11 carry the particle part of the conductivity at 300 K, by frequency (left) and accumulated over mean free path (right). Half of it comes from under 1.2 THz, and half from paths shorter than 13 nm.

Walls a distance L apart add a rate of about v/L to each mode. This is the mean conductivity with them, taking the terms between branches as unchanged, beside that of an isotopically pure crystal.

| T (K) | Large crystal | L = 10 nm | L = 30 nm | L = 100 nm | L = 1,000 nm | No isotopes |
| --- | --- | --- | --- | --- | --- | --- |
| 100 | 2.71 | 0.722 | 1.15 | 1.71 | 2.51 | 2.72 |
| 300 | 1.14 | 0.754 | 0.894 | 1.02 | 1.13 | 1.15 |
| 600 | 0.944 | 0.802 | 0.866 | 0.913 | 0.941 | 0.958 |

### Convergence

At 300 K, as means over directions in W/(m K):

| Run | Wave vectors | Range of the constants (Å) | As particles | Between branches | Total |
| --- | --- | --- | --- | --- | --- |
| Main | 125 | 5.11 | 0.756 | 0.386 | 1.142 |
| Coarser mesh | 64 | 5.11 | 0.604 | 0.392 | 0.995 |
| Coarser mesh and shorter range | 64 | 4.19 | 0.629 | 0.386 | 1.015 |

The bar below also uses the test against r²SCAN+rVV10 that was made for the thermal expansion, in which the potential's harmonic forces were 1.02 times DFT's, and its anharmonic ones 1.02 times.

The runs' differences give an error bar on the mean at 300 K. Where the finer mesh gives more, what a mesh misses is taken to go as its spacing. The particle part goes as the harmonic constants to the power 3.5, over the square of the cubic ones, and the coherence roughly as the root of the harmonic ones. Scaling each set to match DFT's forces gives the last two rows.

| Source | Arithmetic | Change (W/(m K)) |
| --- | --- | --- |
| Mesh, carried on to an endless one | (1.142 − 0.995)/(∛(125/64) − 1) | 0.588 |
| Range of the constants | 1.015 − 0.995 | 0.020 |
| The potential against DFT, in the particle part | 0.756 × (1.02²/1.02^3.5 − 1) | −0.022 |
| The potential against DFT, in the coherence | 0.386 × (1/√1.02 − 1) | −0.004 |

The root of the sum of their squares is 0.589 W/(m K).

A finite mesh misses the longest sound waves, and relaxation times treat collisions that keep the crystal momentum as if they resisted the flow. Both tend to make the value too low, and leaving out four-phonon scattering and defects makes it too high.

## The polymorph's values

At 300 K the mean is 1.1 ± 0.6 W/(m K). That bar is the mean's alone, and covers the mesh and the range of the third-order constants, and the potential's difference from DFT. It doesn't cover the harmonic supercell's size, four-phonon scattering, the shift of frequencies with temperature or defects, which may matter more.

At 300 K S11 conducts 1.01, 1.05 and 1.29 W/(m K) along its conventional axes a, b and c. Half of its particle part comes from mean free paths under 13 nm, and grains of 30 nm would bring the mean down to 0.894 W/(m K).

In S11 a coarser mesh changes the value at 300 K by −13%, so it isn't converged to better than that. No separate long-range electric term is added to the phonons, so the splitting of longitudinal from transverse optical modes is missing at Γ and rough near it. The values are for a perfect crystal, and assume that the phase survives at each temperature.


